# The melt: density, structure, diffusion and viscosity: Zn4HI7, polymorph S24

The nominal charges in Zn4HI7 are Zn +2, H -1 and I -1.

Classical molecular dynamics of the melt in a learned interatomic potential, with diffusion from mean squared displacements and viscosity from the Green–Kubo relation. A melt has no memory of a polymorph, so this holds for the composition. The box holds 288 atoms for 41 ps, so the melt cannot part into two liquids or lose a gas as a real one might, and diffusion in so small a box is somewhat too slow. The nuclei are classical, and the potential has no explicit electrons.

A box of 288 atoms was melted at 1430 K and drawn out into a cube. Copies were run at 1.05, 1.2 and 1.35 times 1010 K, from which a slab of polymorph S24 showed signs of melting beside its melt in the runs on the crystal. The melting point may lie well below that. Each settled for 6 ps and was measured for 10 ps at zero pressure, and then ran for 25 ps at its mean volume with a weak thermostat. The time step was 0.8 fs.

A run is left out if it swelled to over 2.5 times the volume of the crystal at rest, as when something boils off, or if its volume drifted steadily by over 6% from the first three tenths of the measured stretch to the last three. So is any run hotter than one that swelled.

| T (K) | Volume over the crystal's | Drift (%) | Kept |
| --- | --- | --- | --- |
| 1060 | 1.31 ± 0.01 | -1.5 | yes |
| 1210 | 1.37 ± 0.01 | 1.4 | yes |
| 1360 | 1.59 ± 0.08 | 14.0 | no |

Melts of the same composition from other starting crystals, in the same potential, that swelled where this one was kept as settled:

| T (K) | averaged over (ps) | swelled in that time by (%) | volume over this crystal's at rest | this melt's |
| --- | --- | --- | --- | --- |
| 1180 | 10 | 17 | 1.60 | 1.37 at 1210 K |

So this melt may not be a settled liquid from 1210 K up, and its values there, and the lines through them, are in doubt.

## Density and heat capacity

The enthalpy is measured from the crystal at rest, whose volume is 35.25 Å³ per atom. Errors are from five blocks, and are doubled, since a melt's blocks are correlated. The density is 1.66054 × 95.905/V, where 95.905 is the mean atomic mass.

| T set (K) | T found (K) | Enthalpy (meV/atom) | V (Å³/atom) | Density (g/cm³) |
| --- | --- | --- | --- | --- |
| 1060 | 1074 | 398.0 ± 13.8 | 46.12 ± 0.50 | 3.453 ± 0.038 |
| 1210 | 1221 | 453.5 ± 13.0 | 48.19 ± 0.43 | 3.305 ± 0.030 |

A melt that is still settling, or boiling, shows a drift. These are successive tenths of each measured stretch, as the enthalpy and V.

| Tenth | 1060 K | 1210 K |
| --- | --- | --- |
| 1 | 402.3, 45.82 | 453.5, 47.10 |
| 2 | 413.4, 46.03 | 436.1, 47.73 |
| 3 | 426.3, 46.67 | 434.6, 48.57 |
| 4 | 411.3, 46.11 | 434.3, 48.73 |
| 5 | 398.3, 45.97 | 458.8, 48.65 |
| 6 | 394.6, 47.28 | 457.1, 47.95 |
| 7 | 381.0, 46.81 | 466.3, 47.78 |
| 8 | 385.1, 46.04 | 448.9, 48.36 |
| 9 | 380.9, 45.39 | 471.7, 48.68 |
| 10 | 386.9, 45.06 | 474.0, 48.30 |

A straight line's slope is Σ (T − T̄) y / Σ (T − T̄)², with the temperatures found, and its error is from the points' errors or their scatter, whichever is larger. With y = ln V the expansion is 3.22/10804 = 298 ± 96 × 10⁻⁶/K, and with y the enthalpy the heat capacity is 4081/10804 = 0.3777 meV/K per atom, or 4.38 ± 1.50 k.

## Structure

g(r) is the density of one element's atoms at a distance r from another's, over their mean density. It was gathered in steps of 0.05 Å, and is printed in steps of 0.1 Å from the first that isn't empty.

At 1060 K:

| r (Å) | H–H | H–Zn | H–I | Zn–Zn | Zn–I | I–I |
| --- | --- | --- | --- | --- | --- | --- |
| 1.35 | 0 | 0.46 | 0 | 0 | 0 | 0 |
| 1.45 | 0 | 5.90 | 0 | 0 | 0 | 0 |
| 1.55 | 0 | 16.55 | 0 | 0 | 0 | 0 |
| 1.65 | 0 | 19.27 | 0 | 0 | 0 | 0 |
| 1.75 | 0 | 13.32 | 0 | 0 | 0 | 0 |
| 1.85 | 0.17 | 7.24 | 0 | 0 | 0 | 0 |
| 1.95 | 0.61 | 3.54 | 0 | 0 | 0 | 0 |
| 2.05 | 0.28 | 1.37 | 0 | 0 | 0 | 0 |
| 2.15 | 0.52 | 0.59 | 0 | 0 | 0.01 | 0 |
| 2.25 | 0.91 | 0.32 | 0 | 0.01 | 0.16 | 0 |
| 2.35 | 1.79 | 0.29 | 0.03 | 0.03 | 1.56 | 0 |
| 2.45 | 2.62 | 0.12 | 0.01 | 0.13 | 4.64 | 0 |
| 2.55 | 2.86 | 0.17 | 0.08 | 0.29 | 6.50 | 0 |
| 2.65 | 3.88 | 0.14 | 0.14 | 0.55 | 6.08 | 0 |
| 2.75 | 4.08 | 0.20 | 0.25 | 0.71 | 3.99 | 0 |
| 2.85 | 5.37 | 0.32 | 0.48 | 0.74 | 2.52 | 0 |
| 2.95 | 4.63 | 0.24 | 0.72 | 0.81 | 1.43 | 0 |
| 3.05 | 4.25 | 0.35 | 1.01 | 0.90 | 0.86 | 0 |
| 3.15 | 3.70 | 0.42 | 1.53 | 1.10 | 0.55 | 0.01 |
| 3.25 | 1.49 | 0.52 | 2.19 | 1.08 | 0.43 | 0.03 |
| 3.35 | 1.62 | 0.65 | 2.45 | 1.07 | 0.33 | 0.08 |
| 3.45 | 0.63 | 0.51 | 2.78 | 1.03 | 0.30 | 0.20 |
| 3.55 | 0.69 | 0.67 | 2.72 | 1.02 | 0.31 | 0.42 |
| 3.65 | 0.66 | 0.79 | 2.71 | 1.05 | 0.33 | 0.73 |
| 3.75 | 0.54 | 0.84 | 2.52 | 1.03 | 0.39 | 1.12 |
| 3.85 | 0.47 | 0.96 | 2.17 | 1.16 | 0.43 | 1.56 |
| 3.95 | 0.71 | 1.06 | 1.86 | 1.21 | 0.47 | 1.86 |
| 4.05 | 0.64 | 1.00 | 1.50 | 1.23 | 0.52 | 2.18 |
| 4.15 | 0.64 | 1.00 | 1.05 | 1.30 | 0.58 | 2.37 |
| 4.25 | 0.61 | 1.01 | 0.81 | 1.14 | 0.65 | 2.42 |
| 4.35 | 0.52 | 0.98 | 0.68 | 1.15 | 0.72 | 2.32 |
| 4.45 | 0.53 | 1.15 | 0.67 | 1.11 | 0.80 | 2.19 |
| 4.55 | 0.59 | 1.04 | 0.62 | 1.00 | 0.84 | 2.00 |
| 4.65 | 0.78 | 1.04 | 0.53 | 0.92 | 0.86 | 1.72 |
| 4.75 | 0.64 | 0.99 | 0.57 | 0.83 | 0.92 | 1.54 |
| 4.85 | 0.62 | 1.07 | 0.53 | 0.74 | 0.95 | 1.25 |
| 4.95 | 0.74 | 0.93 | 0.56 | 0.72 | 0.98 | 1.09 |
| 5.05 | 0.57 | 0.99 | 0.59 | 0.64 | 1.00 | 0.93 |
| 5.15 | 0.64 | 1.05 | 0.61 | 0.61 | 0.99 | 0.79 |
| 5.25 | 0.85 | 1.03 | 0.64 | 0.68 | 1.03 | 0.71 |
| 5.35 | 0.83 | 1.03 | 0.71 | 0.62 | 1.02 | 0.69 |
| 5.45 | 0.86 | 1.03 | 0.75 | 0.63 | 1.00 | 0.67 |
| 5.55 | 0.76 | 1.00 | 0.75 | 0.69 | 1.06 | 0.60 |
| 5.65 | 0.69 | 1.01 | 0.83 | 0.71 | 1.07 | 0.61 |
| 5.75 | 0.78 | 0.90 | 0.86 | 0.71 | 1.07 | 0.61 |
| 5.85 | 0.99 | 0.95 | 0.84 | 0.81 | 1.11 | 0.62 |
| 5.95 | 0.71 | 0.91 | 0.96 | 0.81 | 1.10 | 0.66 |

At 1210 K:

| r (Å) | H–H | H–Zn | H–I | Zn–Zn | Zn–I | I–I |
| --- | --- | --- | --- | --- | --- | --- |
| 1.25 | 0 | 0.05 | 0 | 0 | 0 | 0 |
| 1.35 | 0 | 0.81 | 0 | 0 | 0 | 0 |
| 1.45 | 0 | 7.28 | 0 | 0 | 0 | 0 |
| 1.55 | 0 | 18.01 | 0 | 0 | 0 | 0 |
| 1.65 | 0.23 | 17.55 | 0 | 0 | 0 | 0 |
| 1.75 | 0.20 | 11.68 | 0 | 0 | 0 | 0 |
| 1.85 | 0 | 6.01 | 0 | 0 | 0 | 0 |
| 1.95 | 0.16 | 2.97 | 0 | 0 | 0 | 0 |
| 2.05 | 0.44 | 1.45 | 0 | 0 | 0 | 0 |
| 2.15 | 0.66 | 0.84 | 0 | 0 | 0.02 | 0 |
| 2.25 | 2.03 | 0.56 | 0 | 0 | 0.37 | 0 |
| 2.35 | 2.52 | 0.39 | 0.02 | 0.02 | 2.14 | 0 |
| 2.45 | 2.42 | 0.32 | 0.04 | 0.08 | 5.10 | 0 |
| 2.55 | 4.66 | 0.21 | 0.05 | 0.25 | 6.22 | 0 |
| 2.65 | 4.32 | 0.24 | 0.12 | 0.33 | 5.45 | 0 |
| 2.75 | 4.89 | 0.36 | 0.31 | 0.56 | 3.71 | 0 |
| 2.85 | 4.19 | 0.36 | 0.52 | 0.68 | 2.28 | 0 |
| 2.95 | 6.08 | 0.29 | 0.81 | 0.78 | 1.44 | 0 |
| 3.05 | 3.92 | 0.30 | 1.11 | 0.94 | 0.98 | 0 |
| 3.15 | 3.74 | 0.34 | 1.36 | 1.07 | 0.62 | 0.01 |
| 3.25 | 2.54 | 0.55 | 1.72 | 1.06 | 0.50 | 0.04 |
| 3.35 | 2.07 | 0.55 | 2.06 | 1.17 | 0.45 | 0.13 |
| 3.45 | 1.08 | 0.62 | 2.59 | 1.04 | 0.38 | 0.25 |
| 3.55 | 1.16 | 0.81 | 2.47 | 1.05 | 0.38 | 0.44 |
| 3.65 | 0.36 | 0.83 | 2.25 | 1.09 | 0.40 | 0.76 |
| 3.75 | 0.69 | 0.86 | 2.47 | 1.14 | 0.41 | 1.13 |
| 3.85 | 0.49 | 0.96 | 2.24 | 1.17 | 0.48 | 1.44 |
| 3.95 | 0.70 | 1.06 | 2.01 | 1.14 | 0.50 | 1.78 |
| 4.05 | 0.78 | 1.05 | 1.54 | 1.04 | 0.59 | 2.09 |
| 4.15 | 0.88 | 1.16 | 1.27 | 1.18 | 0.61 | 2.20 |
| 4.25 | 0.67 | 1.19 | 1.02 | 1.20 | 0.67 | 2.24 |
| 4.35 | 0.64 | 1.11 | 0.82 | 1.03 | 0.71 | 2.25 |
| 4.45 | 0.55 | 1.02 | 0.71 | 1.05 | 0.77 | 2.11 |
| 4.55 | 0.65 | 1.11 | 0.75 | 0.90 | 0.80 | 1.99 |
| 4.65 | 0.65 | 1.15 | 0.61 | 0.98 | 0.83 | 1.79 |
| 4.75 | 0.81 | 1.11 | 0.57 | 0.84 | 0.89 | 1.57 |
| 4.85 | 0.80 | 1.01 | 0.69 | 0.80 | 0.91 | 1.35 |
| 4.95 | 1.02 | 1.06 | 0.64 | 0.75 | 0.92 | 1.13 |
| 5.05 | 0.57 | 1.13 | 0.65 | 0.70 | 0.97 | 0.95 |
| 5.15 | 1.22 | 0.99 | 0.66 | 0.75 | 0.99 | 0.87 |
| 5.25 | 1.15 | 1.09 | 0.70 | 0.73 | 1.01 | 0.80 |
| 5.35 | 1.09 | 1.06 | 0.71 | 0.74 | 1.03 | 0.74 |
| 5.45 | 1.13 | 1.03 | 0.77 | 0.70 | 1.03 | 0.69 |
| 5.55 | 0.93 | 1.07 | 0.81 | 0.71 | 1.05 | 0.69 |
| 5.65 | 1.45 | 1.03 | 0.86 | 0.74 | 1.07 | 0.64 |
| 5.75 | 1.12 | 0.99 | 0.80 | 0.80 | 1.10 | 0.68 |
| 5.85 | 1.08 | 0.92 | 0.91 | 0.85 | 1.12 | 0.65 |
| 5.95 | 1.38 | 1.00 | 0.95 | 0.81 | 1.13 | 0.68 |

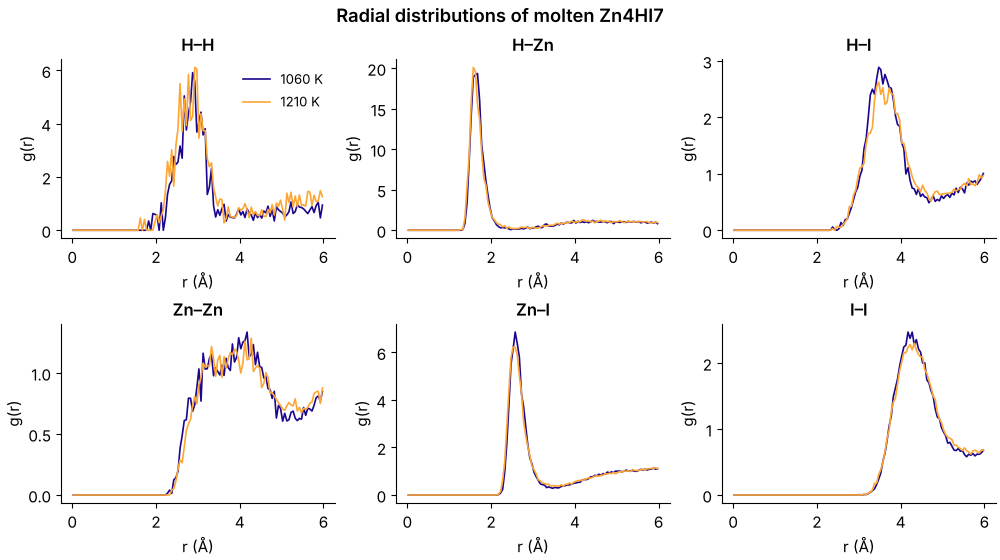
The radial distribution of each pair of elements in molten Zn4HI7, at 1060 and 1210 K.

The number of neighbours is the integral of 4πr²ρ g(r) out to the minimum after the first peak, on the finer steps. A peak under 0.8 doesn't count, and a pair is left out unless g(r), smoothed, then falls to under 1 and under 0.6 of the peak within the range gathered.

| T (K) | Pair | Peak (Å) | Height | Minimum (Å) | Of the second round the first | Of the first round the second |
| --- | --- | --- | --- | --- | --- | --- |
| 1060 | H–H | 2.88 | 5.9 | 3.80 | 0.77 | 0.77 |
| 1210 | H–H | 2.93 | 6.1 | 3.90 | 0.88 | 0.88 |
| 1060 | H–Zn | 1.68 | 19.4 | 2.55 | 1.79 | 0.45 |
| 1210 | H–Zn | 1.58 | 20.1 | 2.60 | 1.68 | 0.42 |
| 1060 | H–I | 3.48 | 2.9 | 4.70 | 6.31 | 0.90 |
| 1210 | H–I | 3.48 | 2.6 | 4.75 | 6.10 | 0.87 |
| 1060 | Zn–Zn | 3.33 | 1.2 | 5.40 | 3.89 | 3.89 |
| 1060 | Zn–I | 2.58 | 6.9 | 3.55 | 3.38 | 1.93 |
| 1210 | Zn–I | 2.53 | 6.2 | 3.55 | 3.26 | 1.87 |
| 1060 | I–I | 4.17 | 2.5 | 5.65 | 9.47 | 9.47 |
| 1210 | I–I | 4.33 | 2.3 | 5.70 | 9.28 | 9.28 |

## Diffusion

The mean squared displacement of H, in Å²:

| Time (ps) | 1060 K | 1210 K |
| --- | --- | --- |
| 0.1 | 0.65 | 0.81 |
| 0.2 | 1.08 | 1.44 |
| 0.3 | 1.55 | 2.12 |
| 0.5 | 2.40 | 3.44 |
| 0.7 | 3.15 | 4.58 |
| 1.1 | 4.45 | 6.57 |
| 1.7 | 6.06 | 9.26 |
| 2.5 | 8.03 | 12.82 |
| 3.8 | 10.84 | 18.69 |
| 5.0 | 13.39 | 23.73 |
| 6.2 | 16.11 | 29.52 |
| 7.5 | 19.57 | 35.31 |
| 8.8 | 22.34 | 40.77 |
| 10.0 | 25.63 | 46.56 |

The mean squared displacement of Zn, in Å²:

| Time (ps) | 1060 K | 1210 K |
| --- | --- | --- |
| 0.1 | 0.26 | 0.30 |
| 0.2 | 0.63 | 0.77 |
| 0.3 | 1.00 | 1.25 |
| 0.5 | 1.53 | 2.02 |
| 0.7 | 2.03 | 2.81 |
| 1.1 | 3.07 | 4.43 |
| 1.7 | 4.48 | 6.79 |
| 2.5 | 6.18 | 9.88 |
| 3.8 | 8.66 | 14.84 |
| 5.0 | 10.94 | 19.46 |
| 6.2 | 13.10 | 24.45 |
| 7.5 | 15.46 | 30.02 |
| 8.8 | 18.35 | 35.48 |
| 10.0 | 20.83 | 40.54 |

The mean squared displacement of I, in Å²:

| Time (ps) | 1060 K | 1210 K |
| --- | --- | --- |
| 0.1 | 0.17 | 0.20 |
| 0.2 | 0.52 | 0.59 |
| 0.3 | 0.88 | 1.03 |
| 0.5 | 1.52 | 1.87 |
| 0.7 | 2.10 | 2.69 |
| 1.1 | 3.19 | 4.34 |
| 1.7 | 4.64 | 6.69 |
| 2.5 | 6.40 | 9.65 |
| 3.8 | 8.89 | 14.43 |
| 5.0 | 11.01 | 18.89 |
| 6.2 | 13.15 | 23.36 |
| 7.5 | 15.38 | 28.21 |
| 8.8 | 17.89 | 32.53 |
| 10.0 | 20.70 | 36.97 |

D is a sixth of the slope between a tenth and four tenths of the run, with an error from resampling the atoms. The table has it in 10⁻⁵ cm²/s, which is a tenth of an Å²/ps.

| Element | 1060 K | 1210 K |
| --- | --- | --- |
| H | 3.90 ± 0.72 | 7.47 ± 1.21 |
| Zn | 3.23 ± 0.27 | 6.85 ± 0.47 |
| I | 3.11 ± 0.18 | 6.07 ± 0.30 |

## Viscosity

The viscosity is V/kT times the integral of a shear stress's correlation with itself. Five independent shear stresses were followed, each in two halves of the run, and the error is the standard error of those ten. The table has the integral in mPa s against its upper limit.

| Limit (ps) | 1060 K | 1210 K |
| --- | --- | --- |
| 0.2 | 0.58 ± 0.04 | 0.70 ± 0.06 |
| 0.4 | 0.65 ± 0.06 | 0.84 ± 0.10 |
| 0.6 | 0.72 ± 0.08 | 0.97 ± 0.15 |
| 0.8 | 0.79 ± 0.10 | 1.10 ± 0.16 |
| 1.0 | 0.83 ± 0.12 | 1.16 ± 0.18 |
| 1.2 | 0.84 ± 0.12 | 1.21 ± 0.18 |
| 1.4 | 0.87 ± 0.14 | 1.18 ± 0.18 |
| 1.6 | 0.88 ± 0.16 | 1.14 ± 0.21 |
| 1.8 | 0.90 ± 0.16 | 1.19 ± 0.20 |
| 2.0 | 0.81 ± 0.17 | 1.24 ± 0.21 |
| 2.2 | 0.80 ± 0.19 | 1.26 ± 0.22 |
| 2.4 | 0.75 ± 0.23 | 1.28 ± 0.24 |
| 2.6 | 0.75 ± 0.23 | 1.25 ± 0.26 |
| 2.8 | 0.76 ± 0.25 | 1.22 ± 0.29 |
| 3.0 | 0.80 ± 0.26 | 1.25 ± 0.31 |
| 3.2 | 0.82 ± 0.26 | 1.28 ± 0.33 |
| 3.4 | 0.83 ± 0.26 | 1.25 ± 0.35 |
| 3.6 | 0.83 ± 0.27 | 1.21 ± 0.36 |
| 3.8 | 0.81 ± 0.29 | 1.23 ± 0.38 |
| 4.0 | 0.87 ± 0.30 | 1.22 ± 0.39 |

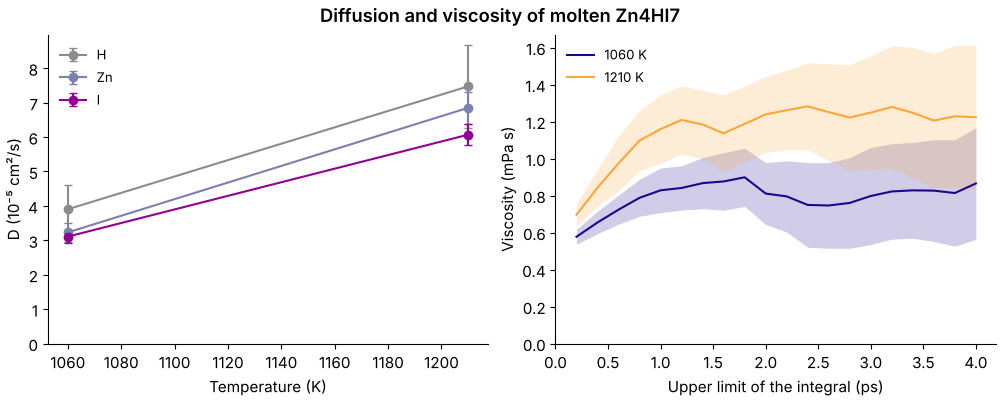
Each element's diffusion coefficient in molten Zn4HI7 against temperature (left), and the Green–Kubo integral of its shear stress with its standard error (right). Its noise grows with the limit, so a viscosity is read from the first stretch that rises by under 15%, if there is one, and leaves out any later drift.

Noise grows with the limit, so the value taken is the mean over the first stretch, from 0.6, 1, 1.4 or 2 ps to twice that, in which the integral rises by under 15%. Half that stretch's change is added to its error in quadrature. Failing such a stretch the last is used, and gives only a lower limit if the rise is larger than the error. At 1060 K it is 0.85 ± 0.14 mPa s, from 1 to 2 ps. At 1210 K it is 1.19 ± 0.20 mPa s, from 1 to 2 ps.
